# Isotope shifts of the vibrations: K5Mn5Se3Br9, polymorph F1

The nominal charges in K5Mn5Se3Br9 are K +1, Mn +2, Se -2 and Br -1.

The state of this polymorph that was run is F1-1.

The modes are from r²SCAN+rVV10 with a Hubbard U of 2.82 eV on Mn, in our DFT code. The log of the vibrations tells of the spins and the U.

Changing an isotope changes the masses and leaves the force constants alone, so the shifts show which atoms each line belongs to. The dynamical matrix was built again from the force constants that were calculated for the vibrations at Γ, with each of the elements below in turn given another mass, and modes were paired by the overlap of their eigenvectors. A star marks a pair whose squared overlap is under 0.7, where the new mass mixes neighbouring modes and the shift means little. The masses are physical constants.

| Element | Usual mass (amu) | Substituted mass (amu) |
| --- | --- | --- |
| K | 39.098 | 40.962 |
| Se | 78.971 | 81.917 |
| Br | 79.904 | 80.916 |

| cm⁻¹ | Symmetry | K's share (%), and shift with ⁴¹K (cm⁻¹) | Se's share (%), and shift with ⁸²Se (cm⁻¹) | Br's share (%), and shift with ⁸¹Br (cm⁻¹) |
| --- | --- | --- | --- | --- |
| 26.2 | A′ | 6, -0.04 | 21, -0.10 | 52, -0.09 |
| 33.4 | A″ | 14, -0.11 | 12, -0.08 | 59, -0.13 |
| 36.5 | A′ | 7, -0.06 | 16, -0.11 | 53, -0.12 |
| 39.6 | A″ | 8, -0.08 | 1, -0.01 | 63, -0.16 |
| 42.9 | A″ | 8, -0.08 | 6, -0.05 | 54, -0.15 |
| 43.0 | A′ | 20, -0.21 | 15, -0.12 | 48, -0.13 |
| 46.1 | A″ | 10, -0.11 | 6, -0.05 | 78, -0.23 |
| 48.5 | A″ | 5, -0.05 | 10, -0.09 | 69, -0.21 |
| 48.9 | A′ | 12, -0.15 | 4, -0.04 | 58, -0.18 |
| 51.5 | A′ | 16, -0.19 | 23, -0.22 | 37, -0.12 |
| 52.9 | A″ | 6, -0.07 | 23, -0.22 | 48, -0.16 |
| 57.1 | A′ | 13, -0.17 | 14, -0.15 | 53, -0.19 |
| 58.3 | A′ | 21, -0.29 | 10, -0.11 | 57, -0.21 |
| 62.2 | A″ | 6, -0.09 | 19, -0.22 | 60, -0.24 |
| 63.7 | A′ | 21, -0.33 | 8, -0.09 | 48, -0.19 |
| 64.4 | A″ | 17, -0.26 | 9, -0.11 | 64, -0.26 |
| 67.4 | A′ | 11, -0.18 | 9, -0.11 | 65, -0.28 |
| 68.6 | A″ | 2, -0.03 | 27, -0.33 | 48, -0.20 |
| 70.4 | A″ | 6, -0.10 | 28, -0.37 | 33, -0.15 |
| 72.4 | A′ | 10, -0.16 | 8, -0.11 | 64, -0.29 |
| 77.7 | A′ | 28, -0.51 | 14, -0.21 | 44, -0.21 |
| 80.0 | A′ | 21, -0.40 | 6, -0.09 | 61, -0.30 |
| 82.1 | A″ | 5, -0.11 | 6, -0.09 | 73, -0.38 |
| 83.3 | A′ | 21, -0.42 | 6, -0.09 | 58, -0.30 |
| 88.7 | A′ | 40, -0.86 | 7, -0.12 | 42, -0.24 |
| 92.4 | A′ | 28, -0.62 | 7, -0.13 | 59, -0.34 |
| 95.9 | A″ | 6, -0.15 | 1, -0.01 | 50, -0.30 |
| 98.0 | A′ | 57, -1.33 | 2, -0.03 | 36, -0.23 |
| 99.4 | A′ | 39, -0.89 | 3, -0.05 | 52, -0.32 |
| 100.9 | A″ | 89, -2.05 | 1, -0.01 | 8, -0.05 |
| 104.9 | A′ | 20, -0.49 | 1, -0.03 | 70, -0.46 |
| 106.7 | A″ | 75, -1.82 | 0, -0.01 | 22, -0.15 |
| 108.4 | A′ | 30, -0.83 | 16, -0.34 | 38, -0.26 |
| 109.3 | A′ | 47, -1.16 | 6, -0.12 | 39, -0.27 |
| 112.3 | A′ | 39, -1.00 | 9, -0.17 | 43, -0.31 |
| 113.0 | A″ | 74, -1.92 | 0, -0.01 | 24, -0.17 |
| 116.7 | A′ | 30, -0.83 | 6, -0.14 | 53, -0.39 |
| 120.8 | A′ | 69, -1.91 | 3, -0.07 | 22, -0.17 |
| 121.8 | A′ | 36, -0.92 | 12, -0.25 | 42, -0.31 |
| 125.8 | A″ | 75, -2.16 | 0, 0.00 | 24, -0.19 |
| 127.5 | A′ | 44, -1.29 | 4, -0.10 | 37, -0.30 |
| 131.1 | A′ | 47, -1.37 | 8, -0.19 | 44, -0.36 |
| 132.2 | A″ | 3, -0.20 | 0, 0.00 | 50, -0.41 |
| 135.0 | A″ | 79, -2.31 | 0, 0.00 | 21, -0.18 |
| 135.4 | A′ | 27, -0.99 | 30, -0.81 | 37, -0.31 |
| 138.3 | A′ | 40, -1.20 | 27, -0.61 | 31, -0.27 |
| 141.8 | A′ | 46, -1.43 | 9, -0.26 | 37, -0.33 |
| 146.4 | A′ | 16, -0.57 | 29, -0.79 | 50, -0.46 |
| 149.1 | A′ | 24, -0.77 | 27, -0.74 | 43, -0.40 |
| 154.2 | A′ | 19, -0.67 | 35, -1.03 | 33, -0.32 |
| 156.5 | A′ | 10, -0.29 | 20, -0.50 | 42, -0.41 |
| 168.1 | A′ | 26, -0.95 | 10, -0.29 | 27, -0.28 |
| 174.6 | A′ | 11, -0.43 | 1, -0.04 | 25, -0.28 |
| 181.8 | A′ | 8, -0.31 | 5, -0.19 | 31, -0.35 |
| 191.7 | A′ | 3, -0.14 | 33, -1.11 | 14, -0.17 |
| 206.8 | A′ | 4, -0.18 | 28, -1.05 | 7, -0.10 |
| 212.3 | A′ | 3, -0.12 | 39, -1.47 | 2, -0.03 |
| 212.7 | A″ | 0, -0.01 | 46, -1.76 | 0, 0.00 |
| 213.7 | A″ | 0, 0.00 | 44, -1.68 | 0, 0.00 |
| 232.2 | A′ | 1, -0.08 | 12, -0.50 | 14, -0.20 |
| 237.4 | A″ | 0, 0.00 | 44, -1.88 | 0, 0.00 |
| 242.4 | A′ | 1, -0.08 | 10, -0.41 | 16, -0.24 |
| 248.0 | A′ | 1, -0.06 | 11, -0.50 | 15, -0.23 |

For a small change of mass, or a mode that the element dominates, and unless the mode mixes with a near one of its own symmetry, a shift is close to ω[√(1 − s(1 − m/m′)) − 1], where m and m′ are the two masses and s is the element's share of the kinetic energy. That is exact for a diatomic molecule, and for any mode to first order in the change of mass. For the mode at 135 cm⁻¹ (A″) with ⁴¹K that is 135.0 × [√(1 − 0.785 × 0.0455) − 1] = -2.43 cm⁻¹, against -2.31 from the whole matrix. The shifts are harmonic, and leave out the change of volume and the disorder of a mixture of isotopes.

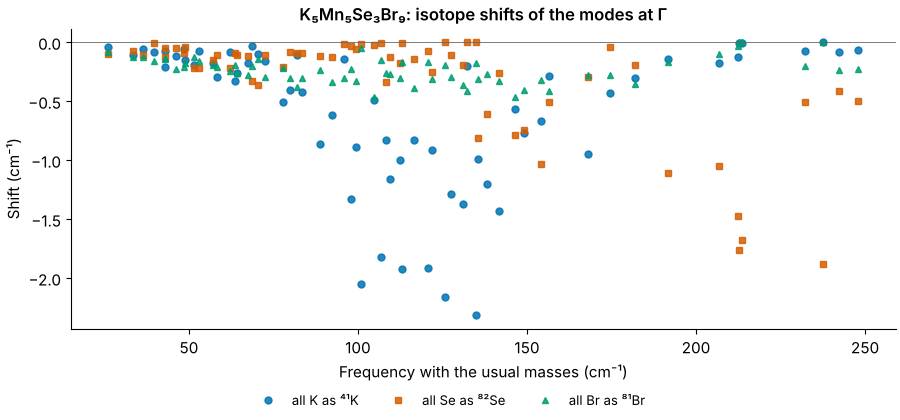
How far each real mode at Γ of polymorph F1 of K5Mn5Se3Br9 moves when all atoms of one element are given another isotope's mass.
